# The vibrations of Y3Ga5B8O24

The nominal charges in Y3Ga5B8O24 are Y +3, Ga +3, B +3 and O -2. These are the harmonic vibrations of its low states, in a learned interatomic potential.

## S1, at 0.0 meV/atom

Harmonic phonons, in a supercell of 80 atoms: the mean frequency is 16.35 THz and the highest 41.48 THz.
At the few wave vectors tested for instability, no mode lies below 0.3i THz.
The zero-point energy is 101.4 meV/atom. The vibrational free energy is 82.7 meV/atom at 300 K and -80.4 at 900 K, with entropies of 1.70 and 4.30 k per atom.

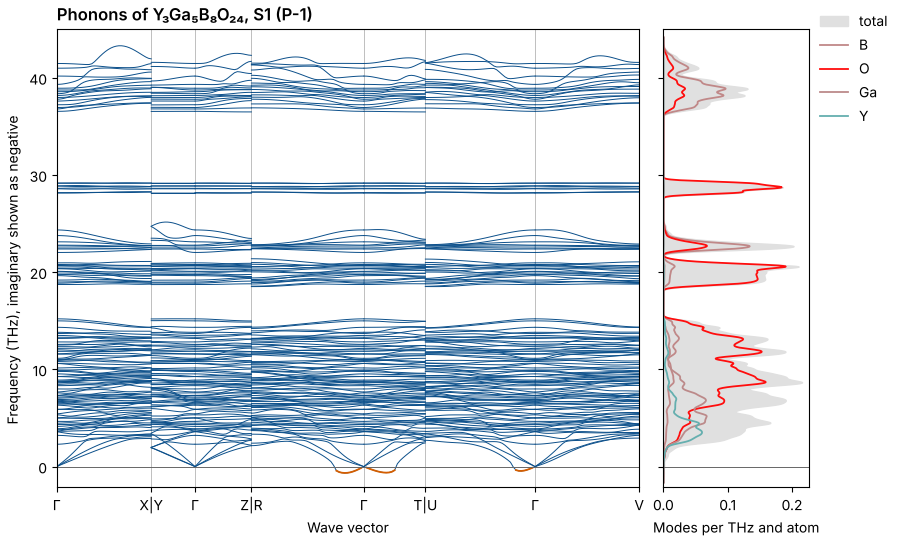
The phonon dispersion of S1, the lowest state, and its density of states by element, from finite displacements in a supercell of 640 atoms in the learned potential, with no splitting of longitudinal and transverse optical modes at Γ. A branch dips to 0.66i THz, but only where it is interpolated: at the wave vectors that the supercell holds, none is imaginary. The top tenth of the frequency range, which ends near 43.3 THz, is 72% B and 27% O by kinetic energy, and the lowest 15% of the modes are 36% Ga, 34% Y and 26% O.

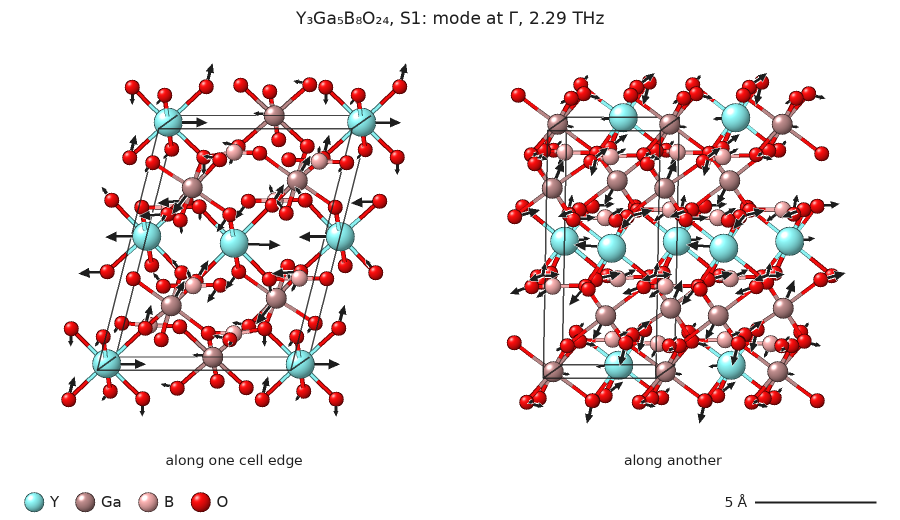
The lowest optical mode at Γ, in S1: 2.29 THz (77 cm⁻¹). By kinetic energy it is 52% Y, 27% Ga and 19% O. The arrows give the atoms' displacements, much enlarged and seen along two edges of the cell. Those under 15% of the largest are left out.

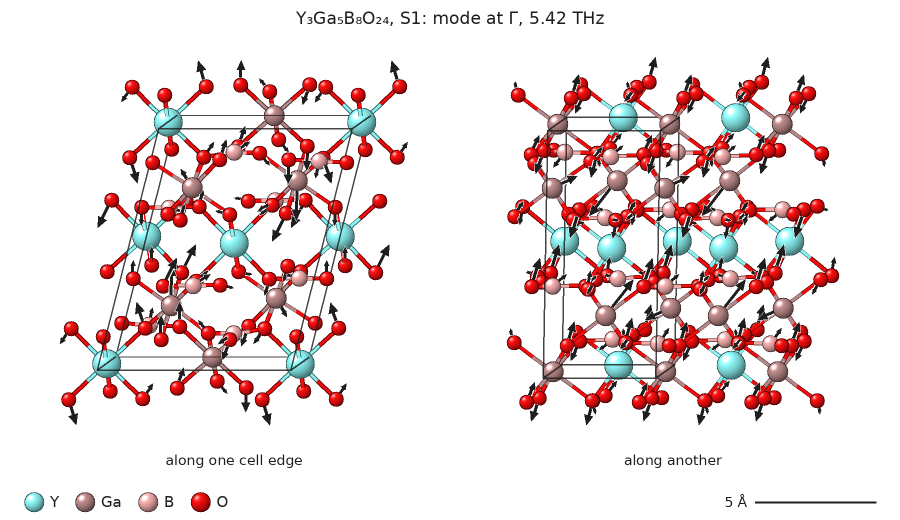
The mode at Γ in which Ga carries most of the motion, in S1: 5.42 THz (181 cm⁻¹). By kinetic energy it is 74% Ga and 22% O. The arrows give the atoms' displacements, much enlarged and seen along two edges of the cell. Those under 15% of the largest are left out.

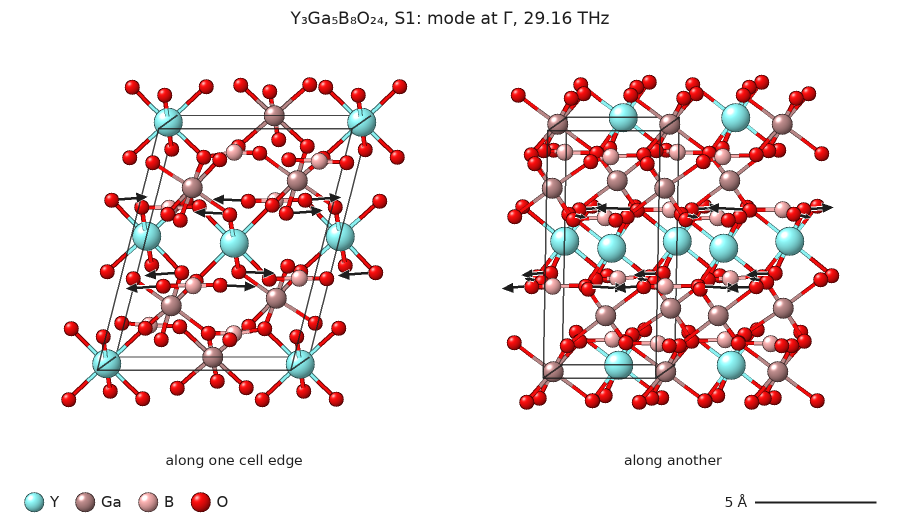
The mode at Γ in which O carries most of the motion, in S1: 29.16 THz (973 cm⁻¹). By kinetic energy it is 99% O. The arrows give the atoms' displacements, much enlarged and seen along two edges of the cell. Those under 15% of the largest are left out.

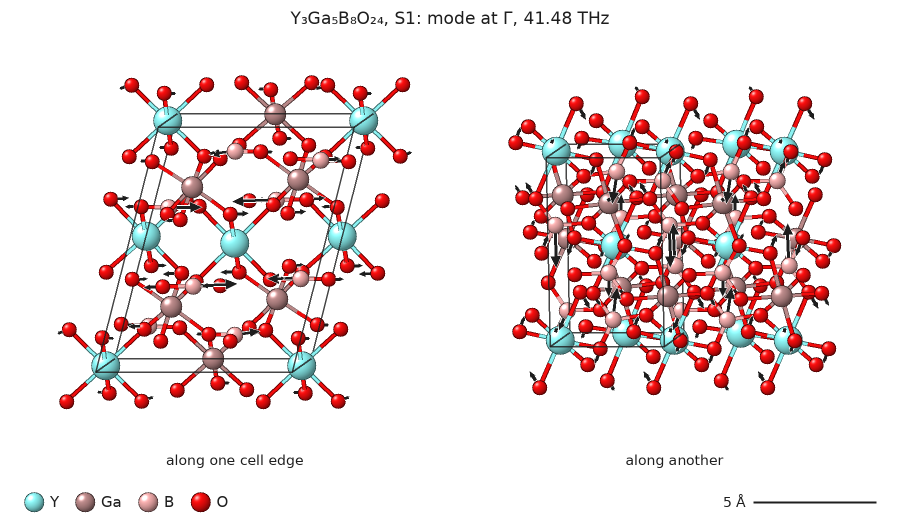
The highest mode at Γ, in S1: 41.48 THz (1383 cm⁻¹). By kinetic energy it is 71% B and 28% O. The arrows give the atoms' displacements, much enlarged and seen along two edges of the cell. Those under 15% of the largest are left out.

## S6, at +15.6 meV/atom

Harmonic phonons, in a supercell of 80 atoms: the mean frequency is 16.25 THz and the highest 43.67 THz.
This small supercell only interpolates most wave vectors, so imaginary modes in it are weak evidence of instability. They came out at q = (0, 0.5, 0.5), 3.21i THz (its cell is too large to follow); q = (0, 0.5, 0), 1.11i THz (its cell is too large to follow); q = (0, 0, 0.5), 1.11i THz (its cell is too large to follow); q = (0.5, 0, 0.5), 1.04i THz (its cell is too large to follow).
On the mesh, 0.6% of the modes came out below 0.3i THz. Imaginary modes count as real in what follows.
The zero-point energy is 100.9 meV/atom. The vibrational free energy is 80.9 meV/atom at 300 K and -86.3 at 900 K, with entropies of 1.77 and 4.38 k per atom.

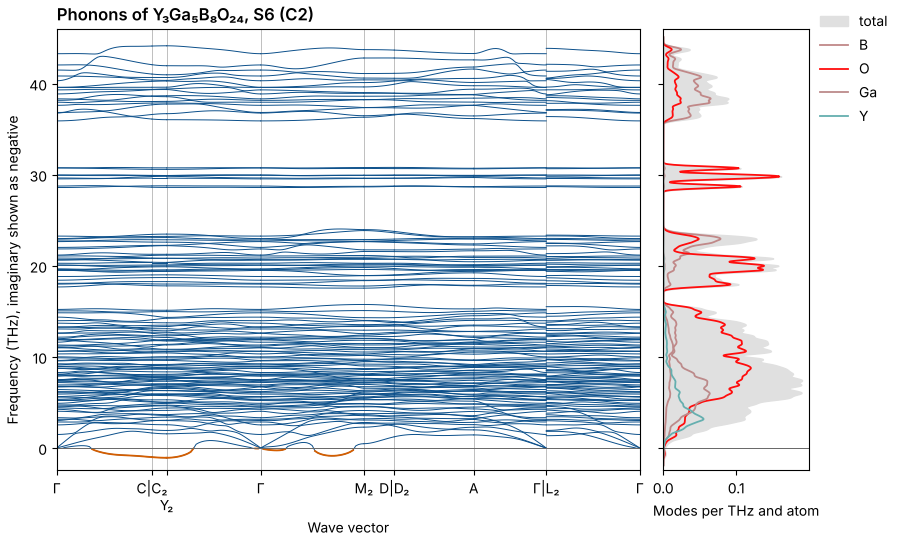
The phonon dispersion of S6, at +15.6 meV/atom, and its density of states by element, from finite displacements in a supercell of 1280 atoms in the learned potential, with no splitting of longitudinal and transverse optical modes at Γ. Branches fall to 1.07i THz, and 0.1% of all modes lie below 0.3i THz, so it is dynamically unstable. The top tenth of the frequency range, which ends near 44.2 THz, is 70% B and 29% O by kinetic energy.

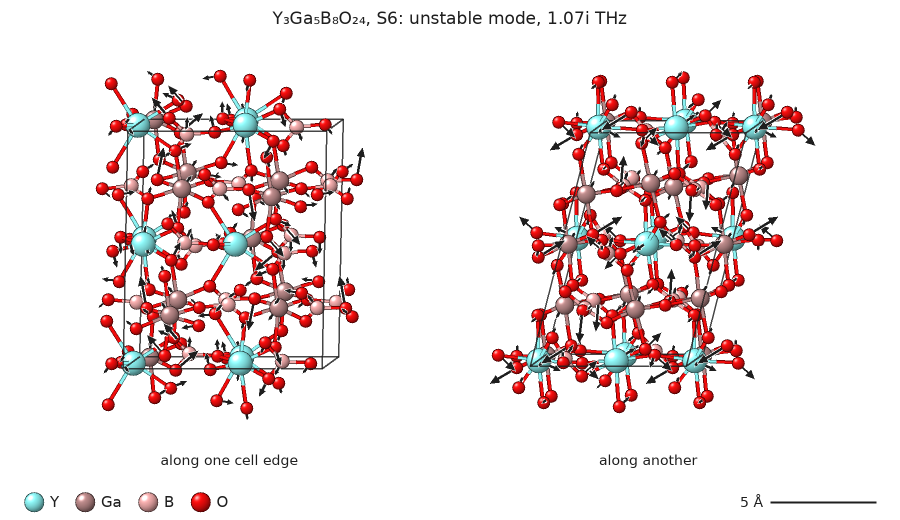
The softest mode of S6 among the wave vectors that the supercell holds, 1.07i THz at q = (0, 0.5, 0.5) in the primitive cell's axes, which is 63% O, 19% Y and 14% Ga by kinetic energy. Moved along it and relaxed, the structure fell by 0.3 meV/atom. The arrows give the atoms' displacements, much enlarged and seen along two edges of the cell. Those under 15% of the largest are left out.

## S12, at +24.9 meV/atom

Harmonic phonons, in a supercell of 80 atoms: the mean frequency is 16.36 THz and the highest 43.50 THz.
This small supercell only interpolates most wave vectors, so imaginary modes in it are weak evidence of instability. They came out at q = (0.5, 0, 0), 0.75i THz (its cell is too large to follow); q = (0, 0.5, 0), 0.57i THz (its cell is too large to follow).
The zero-point energy is 101.5 meV/atom. The vibrational free energy is 82.1 meV/atom at 300 K and -82.5 at 900 K, with entropies of 1.73 and 4.33 k per atom.

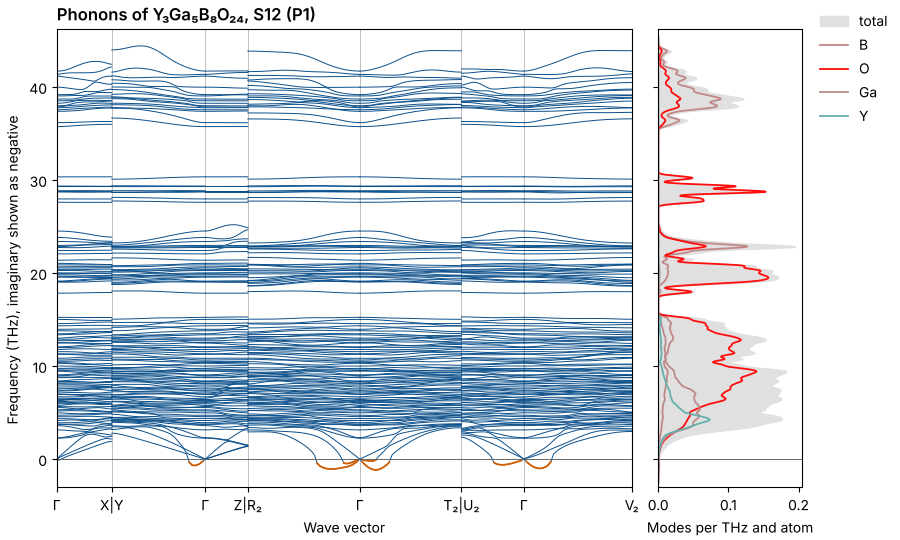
The phonon dispersion of S12, at +24.9 meV/atom, and its density of states by element, from finite displacements in a supercell of 640 atoms in the learned potential, with no splitting of longitudinal and transverse optical modes at Γ. A branch dips to 1.16i THz, but only where it is interpolated: at the wave vectors that the supercell holds, none is imaginary. The search's smaller supercell had given 0.75i THz at q = (0.5, 0, 0), which this one doesn't bear out. The top tenth of the frequency range, which ends near 44.4 THz, is 72% B and 28% O by kinetic energy, and the lowest 15% of the modes are 34% Ga, 32% Y and 29% O.
